# The orderings of Rb3SrCaCdCl9 on framework F4

The nominal charges in Rb3SrCaCdCl9 are Rb +1, Sr +2, Ca +2, Cd +2 and Cl -1. This lists ways in which its elements can be arranged on one framework, each relaxed, atoms and cell together. These energies come from a learned interatomic potential, not from DFT, and are for static structures at zero pressure.

Framework F4 was taken from state S1440. In its cell of 60 atoms, Ca, Sr and Cd share sites, which gives 34650 arrangements. With the shared sites taken as alike it has space group Cm, and 2 symmetry operations map the cell on itself. 1871 distinct ones were relaxed. A lattice cluster expansion proposed most of them, by importance sampling, but every energy is the potential's own.

The mean cell, in Å and degrees: a 10.546, b 11.983, c 16.570, α 82.0, β 71.6, γ 63.8
Its other atoms, in fractional coordinates:
Rb 0.175 0.004 0.659
Rb 0.998 0.001 0.001
Rb 0.334 0.005 0.332
Rb 0.577 0.504 0.338
Rb 0.257 0.505 0.000
Rb 0.415 0.502 0.664
Rb 0.677 0.004 0.664
Rb 0.502 0.001 0.000
Rb 0.833 0.004 0.334
Rb 0.078 0.505 0.337
Rb 0.759 0.501 0.003
Rb 0.917 0.499 0.664
Cl 0.177 0.002 0.147
Cl 0.980 0.003 0.497
Cl 0.821 0.002 0.855
Cl 0.881 0.724 0.999
Cl 0.538 0.756 0.175
Cl 0.204 0.752 0.842
Cl 0.042 0.776 0.666
Cl 0.377 0.744 0.497
Cl 0.197 0.768 0.335
Cl 0.096 0.503 0.808
Cl 0.402 0.501 0.190
Cl 0.244 0.504 0.499
Cl 0.615 0.261 0.506
Cl 0.795 0.252 0.160
Cl 0.297 0.231 0.665
Cl 0.116 0.289 0.000
Cl 0.479 0.237 0.333
Cl 0.466 0.250 0.825
Cl 0.675 0.004 0.149
Cl 0.480 0.004 0.494
Cl 0.323 0.002 0.859
Cl 0.405 0.719 0.000
Cl 0.047 0.753 0.158
Cl 0.713 0.753 0.827
Cl 0.521 0.779 0.667
Cl 0.871 0.747 0.509
Cl 0.719 0.767 0.333
Cl 0.595 0.503 0.807
Cl 0.901 0.503 0.190
Cl 0.747 0.502 0.498
Cl 0.118 0.262 0.496
Cl 0.293 0.249 0.171
Cl 0.814 0.233 0.665
Cl 0.602 0.286 0.000
Cl 0.963 0.233 0.334
Cl 0.959 0.250 0.837
The shared sites:
1 0.960 0.752 0.833
2 0.121 0.755 0.501
3 0.542 0.254 0.166
4 0.210 0.253 0.833
5 0.294 0.751 0.167
6 0.373 0.252 0.499
7 0.460 0.752 0.833
8 0.622 0.755 0.500
9 0.042 0.254 0.166
10 0.710 0.253 0.833
11 0.793 0.752 0.167
12 0.873 0.251 0.499

Each line gives the elements on the shared sites in that order, the space group before relaxing if it isn't P1, the number of arrangements that symmetry makes the same as this one, the relaxed volume in Å³/atom, and the energy in meV per atom above the lowest state of Rb3SrCaCdCl9 that the search found. These are the 100 lowest of the 1871, in no order.

Cd Cd Ca Cd Sr Sr Ca Ca Sr Sr Ca Cd, ×2, 29.64, +8.2
Sr Cd Sr Ca Sr Ca Cd Sr Ca Cd Cd Ca, ×2, 29.61, +8.0
Sr Cd Ca Ca Sr Cd Cd Sr Ca Ca Cd Sr, ×2, 29.61, +7.6
Sr Cd Sr Ca Sr Cd Cd Sr Cd Ca Ca Ca, ×2, 29.62, +8.1
Ca Sr Ca Sr Cd Cd Sr Cd Ca Cd Sr Ca, ×2, 29.64, +8.2
Sr Cd Sr Sr Ca Ca Cd Ca Cd Cd Ca Sr, ×2, 29.62, +8.2
Sr Cd Sr Ca Sr Ca Ca Sr Cd Ca Cd Cd, ×2, 29.65, +8.1
Cd Sr Cd Ca Cd Ca Sr Cd Ca Ca Sr Sr, ×2, 29.61, +8.3
Sr Ca Sr Sr Cd Ca Cd Ca Cd Cd Ca Sr, ×2, 29.62, +8.1
Sr Cd Sr Ca Ca Ca Cd Sr Cd Ca Cd Sr, ×2, 29.62, +8.3
Cd Sr Ca Ca Cd Ca Sr Cd Ca Cd Sr Sr, ×2, 29.60, +8.0
Ca Cd Sr Sr Sr Cd Ca Ca Ca Cd Cd Sr, ×2, 29.63, +8.0
Cd Sr Sr Ca Cd Cd Sr Cd Ca Ca Sr Ca, ×2, 29.63, +8.0
Sr Ca Cd Cd Sr Ca Cd Ca Sr Sr Cd Ca, Cm, ×1, 29.62, +7.9
Ca Ca Cd Cd Sr Sr Cd Ca Sr Sr Cd Ca, ×2, 29.63, +7.8
Cd Sr Sr Ca Cd Ca Sr Cd Cd Ca Sr Ca, ×2, 29.61, +7.6
Sr Cd Sr Cd Sr Ca Cd Sr Ca Ca Cd Ca, ×2, 29.62, +8.2
Sr Ca Sr Ca Sr Cd Cd Ca Cd Ca Cd Sr, ×2, 29.62, +8.0
Cd Sr Ca Ca Cd Sr Sr Cd Ca Ca Sr Cd, ×2, 29.61, +7.6
Sr Ca Sr Sr Ca Ca Cd Sr Cd Cd Cd Ca, ×2, 29.61, +8.2
Cd Sr Ca Cd Ca Sr Ca Cd Sr Sr Ca Cd, ×2, 29.63, +8.2
Sr Cd Sr Sr Ca Cd Cd Ca Ca Cd Ca Sr, ×2, 29.62, +8.0
Cd Sr Cd Cd Cd Ca Sr Ca Ca Sr Sr Ca, ×2, 29.61, +8.0
Sr Ca Ca Sr Sr Cd Cd Sr Ca Cd Cd Ca, ×2, 29.62, +8.1
Sr Cd Ca Ca Sr Ca Cd Sr Cd Ca Cd Sr, ×2, 29.61, +8.0
Cd Ca Cd Ca Cd Sr Sr Ca Sr Sr Ca Cd, ×2, 29.64, +8.0
Cd Ca Sr Sr Cd Ca Ca Ca Cd Cd Sr Sr, ×2, 29.62, +7.8
Cd Sr Ca Ca Cd Ca Sr Cd Sr Ca Sr Cd, ×2, 29.61, +8.0
Ca Cd Ca Cd Sr Ca Cd Sr Sr Sr Ca Cd, ×2, 29.63, +8.3
Sr Cd Sr Ca Sr Cd Ca Ca Cd Ca Cd Sr, ×2, 29.62, +8.2
Ca Cd Sr Sr Ca Cd Cd Sr Cd Ca Ca Sr, ×2, 29.61, +8.2
Cd Sr Ca Cd Ca Ca Sr Cd Sr Sr Ca Cd, ×2, 29.62, +8.2
Ca Ca Sr Sr Sr Cd Cd Cd Ca Cd Ca Sr, ×2, 29.64, +8.0
Sr Ca Ca Sr Sr Ca Cd Ca Cd Cd Cd Sr, ×2, 29.62, +8.2
Sr Cd Ca Ca Sr Sr Ca Sr Cd Ca Cd Cd, ×2, 29.66, +8.0
Cd Sr Cd Ca Cd Ca Sr Ca Sr Ca Sr Cd, ×2, 29.62, +8.2
Ca Sr Ca Cd Cd Ca Sr Cd Ca Sr Sr Cd, ×2, 29.63, +8.0
Cd Sr Sr Sr Cd Ca Sr Ca Cd Cd Ca Ca, ×2, 29.62, +8.1
Ca Cd Sr Sr Sr Cd Ca Cd Ca Cd Ca Sr, ×2, 29.64, +8.1
Sr Cd Ca Sr Sr Ca Cd Sr Cd Ca Cd Ca, ×2, 29.61, +8.0
Cd Ca Cd Cd Ca Sr Sr Ca Sr Sr Ca Cd, ×2, 29.61, +7.6
Sr Ca Sr Sr Ca Cd Cd Ca Ca Cd Cd Sr, ×2, 29.61, +8.2
Cd Sr Sr Ca Cd Ca Sr Cd Ca Ca Sr Cd, ×2, 29.63, +8.2
Sr Ca Sr Ca Sr Cd Cd Sr Cd Ca Cd Ca, ×2, 29.63, +8.2
Sr Cd Ca Cd Sr Ca Ca Sr Ca Sr Cd Cd, ×2, 29.64, +8.2
Ca Ca Sr Sr Ca Cd Cd Sr Cd Cd Ca Sr, ×2, 29.60, +8.0
Sr Cd Cd Ca Sr Sr Ca Ca Sr Ca Cd Cd, ×2, 29.62, +8.1
Sr Cd Sr Ca Sr Ca Cd Sr Cd Ca Ca Cd, ×2, 29.65, +8.0
Ca Ca Cd Ca Cd Sr Ca Cd Sr Sr Sr Cd, ×2, 29.62, +8.0
Cd Sr Ca Sr Cd Ca Sr Cd Ca Cd Sr Ca, ×2, 29.61, +7.6
Ca Ca Sr Sr Sr Ca Cd Sr Cd Cd Cd Ca, ×2, 29.61, +8.2
Sr Cd Ca Ca Sr Cd Cd Sr Ca Sr Cd Ca, ×2, 29.64, +8.2
Ca Cd Sr Sr Cd Ca Ca Ca Cd Cd Sr Sr, ×2, 29.62, +8.3
Sr Cd Ca Cd Sr Sr Cd Ca Ca Sr Ca Cd, ×2, 29.62, +8.1
Ca Ca Cd Cd Sr Sr Ca Ca Sr Sr Cd Cd, ×2, 29.60, +7.6
Cd Sr Ca Ca Cd Cd Sr Cd Ca Ca Sr Sr, ×2, 29.59, +7.6
Cd Ca Cd Cd Ca Sr Sr Ca Sr Sr Cd Ca, ×2, 29.63, +8.1
Cd Ca Ca Cd Ca Sr Sr Cd Ca Sr Sr Cd, ×2, 29.61, +8.2
Cd Ca Sr Sr Cd Ca Sr Ca Cd Cd Sr Ca, Cm, ×1, 29.61, +7.9
Sr Cd Cd Ca Sr Ca Cd Sr Sr Ca Ca Cd, ×2, 29.63, +8.2
Cd Sr Cd Cd Cd Ca Sr Ca Sr Ca Sr Ca, ×2, 29.62, +8.0
Sr Cd Ca Ca Sr Sr Cd Sr Ca Cd Ca Cd, ×2, 29.63, +8.1
Sr Cd Sr Ca Sr Cd Cd Sr Ca Ca Cd Ca, ×2, 29.62, +8.0
Ca Ca Sr Sr Sr Cd Cd Ca Cd Cd Ca Sr, ×2, 29.62, +8.0
Cd Sr Ca Cd Ca Cd Sr Cd Ca Sr Sr Ca, ×2, 29.66, +8.1
Sr Cd Cd Ca Ca Sr Ca Sr Sr Ca Cd Cd, ×2, 29.64, +8.1
Cd Sr Sr Ca Ca Cd Sr Cd Cd Ca Ca Sr, ×2, 29.60, +8.1
Sr Cd Sr Ca Sr Ca Cd Sr Cd Cd Ca Ca, ×2, 29.63, +8.0
Cd Sr Ca Sr Ca Cd Sr Cd Ca Cd Sr Ca, ×2, 29.64, +8.0
Ca Ca Sr Sr Ca Cd Sr Cd Cd Cd Ca Sr, ×2, 29.62, +8.0
Sr Ca Cd Cd Ca Sr Cd Ca Sr Sr Ca Cd, ×2, 29.61, +7.6
Cd Sr Cd Cd Ca Ca Sr Cd Sr Sr Ca Ca, ×2, 29.61, +8.0
Sr Cd Sr Ca Sr Ca Cd Sr Cd Ca Cd Ca, ×2, 29.60, +7.6
Sr Cd Sr Cd Sr Ca Cd Sr Cd Ca Ca Ca, ×2, 29.65, +8.2
Ca Cd Sr Sr Sr Cd Ca Ca Cd Ca Cd Sr, ×2, 29.63, +8.0
Sr Ca Sr Sr Ca Cd Ca Ca Cd Cd Cd Sr, ×2, 29.61, +8.0
Cd Sr Ca Ca Cd Ca Sr Cd Cd Ca Sr Sr, ×2, 29.61, +8.0
Sr Ca Sr Sr Ca Cd Cd Ca Cd Cd Ca Sr, ×2, 29.60, +7.6
Cd Sr Cd Ca Ca Cd Sr Cd Ca Ca Sr Sr, ×2, 29.63, +8.3
Cd Sr Cd Cd Ca Sr Ca Cd Sr Sr Ca Ca, ×2, 29.64, +8.1
Ca Sr Sr Ca Cd Ca Sr Cd Cd Cd Sr Ca, ×2, 29.62, +8.1
Cd Sr Ca Sr Ca Cd Sr Cd Ca Cd Ca Sr, Cm, ×1, 29.61, +8.0
Sr Ca Sr Sr Cd Cd Ca Ca Cd Cd Ca Sr, ×2, 29.62, +8.2
Sr Ca Cd Cd Ca Sr Ca Ca Sr Sr Cd Cd, ×2, 29.62, +8.1
Cd Ca Sr Sr Cd Cd Sr Ca Ca Cd Ca Sr, ×2, 29.62, +8.2
Sr Ca Sr Cd Sr Ca Cd Sr Cd Ca Cd Ca, ×2, 29.63, +8.1
Sr Ca Sr Sr Sr Ca Cd Ca Cd Cd Cd Ca, ×2, 29.60, +8.1
Cd Sr Ca Sr Cd Ca Sr Cd Cd Ca Sr Ca, ×2, 29.62, +8.1
Ca Sr Sr Ca Cd Cd Ca Cd Cd Ca Sr Sr, Cm, ×1, 29.62, +8.1
Sr Cd Sr Ca Sr Ca Ca Sr Cd Cd Cd Ca, ×2, 29.63, +8.2
Sr Cd Ca Sr Ca Cd Cd Sr Ca Cd Ca Sr, ×2, 29.60, +8.1
Sr Cd Sr Ca Sr Ca Cd Sr Ca Ca Cd Cd, ×2, 29.62, +8.1
Sr Ca Sr Ca Ca Cd Cd Sr Cd Cd Ca Sr, ×2, 29.61, +8.3
Ca Ca Sr Sr Sr Cd Ca Ca Cd Cd Cd Sr, ×2, 29.61, +7.6
Ca Ca Sr Ca Cd Cd Sr Cd Cd Ca Sr Sr, ×2, 29.61, +8.1
Sr Cd Ca Ca Sr Cd Ca Sr Cd Ca Cd Sr, ×2, 29.63, +8.2
Cd Sr Sr Ca Ca Cd Sr Cd Cd Ca Sr Ca, ×2, 29.64, +8.2
Sr Cd Ca Cd Ca Sr Cd Ca Sr Sr Ca Cd, ×2, 29.62, +7.9
Sr Ca Sr Ca Sr Ca Cd Sr Cd Cd Cd Ca, ×2, 29.61, +8.0
Ca Cd Sr Sr Sr Cd Ca Sr Cd Ca Cd Ca, ×2, 29.63, +8.2

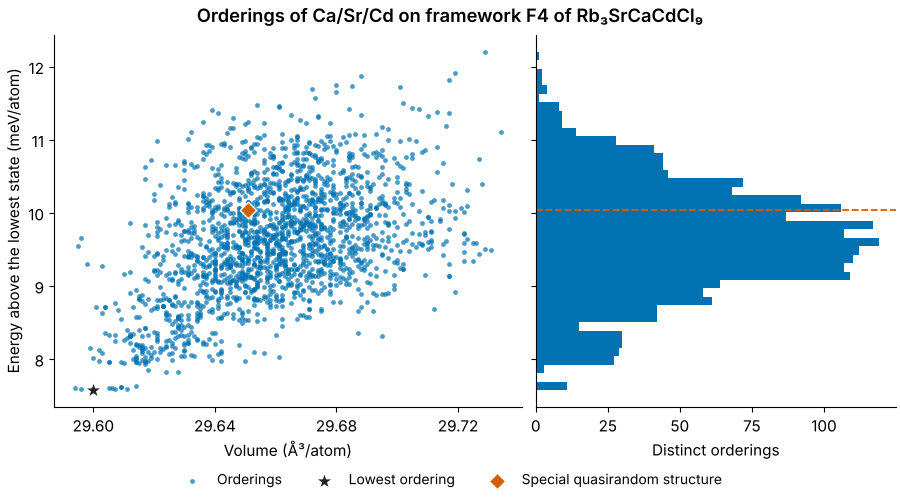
A sample of 1,871 orderings of Ca/Sr/Cd in the 60-atom cell of framework F4, weighted towards low energies, lies from +7.6 to +12.2 meV/atom once relaxed. The special quasirandom structure lies at +10.0.
